# Band edges against the vacuum: HgXe2F6, polymorph S1

The nominal charges in HgXe2F6 are Hg +2, Xe +2 and F -1.

## Set-up

The slabs are cut from polymorph S1, as DFT relaxed it. The slabs are those of the surface energies, with the same indices.

A crystal's levels have no zero of their own, so a slab ties them to the vacuum. A thin slab's own levels are moved by its faces and by confinement, so the crystal's edges are carried into it instead, by the potential at the cores of the atoms in its middle. The ionisation energy runs from the valence top to the vacuum, and the electron affinity from the conduction bottom. Both depend on the face, through its dipole.

## The crystal

In r²SCAN+rVV10 on a 6×6×1 mesh, VASP printed the potential at each atom's core, and the levels at the k-points of the two edges:

```
 average (electrostatic) potential at core
       1-121.3066       2-121.3059       3-121.3080       4-121.3081       5-121.3124
       6-121.3098       7-121.3007       8-121.2998       9-121.3024      10-121.3021
      11-121.3045      12-121.3040      13-121.2834      14-121.3912      15-121.2979
      16-121.2830      17-121.2985      18-121.3002      19-120.6570      20-120.6565
      21-120.8093      22-120.6180      23-121.5270      24-119.9149      25-120.6221
      26-120.8186      27-120.6620      28-120.6571      29-120.6622      30-120.6650
      31-121.2984      32-121.3119      33-121.4071      34-121.2991      35-119.9284
      36-121.5410      37 -62.3294      38 -62.3316      39 -62.3060      40 -62.3241
      41 -62.3258      42 -62.3277      43 -62.3230      44 -62.3202      45 -62.3227
      46 -62.3324      47 -62.3379      48 -62.3240      49 -98.3765      50 -98.4165
      51 -98.3812      52 -98.3709      53 -98.3689      54 -98.4273

 k-point    13 :       0.0000    0.5000    0.0000
  band No.  band energies     occupation 
    232      -0.7172      2.00000
    233      -0.6274      2.00000
    234      -0.6193      2.00000
    235       2.6632      0.00000
    236       2.6806      0.00000
    237       2.7552      0.00000

 k-point     1 :       0.0000    0.0000    0.0000
  band No.  band energies     occupation 
    232      -0.8863      2.00000
    233      -0.8764      2.00000
    234      -0.8573      2.00000
    235       1.1209      0.00000
    236       1.6577      0.00000
    237       1.9779      0.00000
```

The highest filled level is −0.619 eV and the lowest empty one 1.121, on the crystal's own zero. The band structure of this state, which has more k-points and is given with its DFT results, found its top 0.000 eV above the mesh's, so at −0.619 eV, and a gap of 1.740.

## The (001) face

The slab has 54 atoms in 1 repeat of the crystal, and as cut is 58.2 Å thick. No thicker one was run in DFT.

This is VASP's electrostatic energy of an electron, averaged over planes, on the slab's own zero. Each pair is a height above the slab's middle in Å and the energy in eV.

```
−35.75 6.810; −35.25 6.810; −34.75 6.809; −34.25 6.809; −33.75 6.809; −33.25 6.808; −32.75 6.807; −32.25 6.806; −31.75 6.804; −31.25 6.796; −30.75 6.738; −30.25 6.244; −29.75 2.129; −29.25 2.324; −28.75 2.863; −28.25 −1.161; −27.75 −3.818; −27.25 −3.073; −26.75 0.362; −26.25 −0.352; −25.75 −1.827; −25.25 0.506; −24.75 −0.519; −24.25 −3.295; −23.75 −2.954; −23.25 0.239; −22.75 −0.130; −22.25 −2.091; −21.75 0.400; −21.25 −0.337; −20.75 −3.258; −20.25 −3.103; −19.75 −0.005; −19.25 0.103; −18.75 −2.113; −18.25 0.174; −17.75 −0.082; −17.25 −3.142; −16.75 −3.210; −16.25 −0.247; −15.75 0.318; −15.25 −2.086; −14.75 −0.053; −14.25 0.151; −13.75 −3.033; −13.25 −3.334; −12.75 −0.500; −12.25 0.699; −11.75 −2.221; −11.25 −0.216; −10.75 0.533; −10.25 −2.748; −9.75 −3.245; −9.25 −0.478; −8.75 1.987; −8.25 −2.120; −7.75 −1.322; −7.25 −1.530; −6.75 −5.188; −6.25 −2.278; −5.75 −1.247; −5.25 −5.287; −4.75 −0.005; −4.25 −4.533; −3.75 −4.105; −3.25 0.187; −2.75 −5.768; −2.25 −0.521; −1.75 −2.921; −1.25 −5.161; −0.75 −1.007; −0.25 −3.509; 0.25 −3.386; 0.75 −1.076; 1.25 −5.184; 1.75 −2.848; 2.25 −0.604; 2.75 −5.733; 3.25 0.178; 3.75 −4.167; 4.25 −4.483; 4.75 0.033; 5.25 −5.357; 5.75 −1.141; 6.25 −2.354; 6.75 −5.182; 7.25 −1.466; 7.75 −1.369; 8.25 −2.074; 8.75 2.008; 9.25 −0.540; 9.75 −3.268; 10.25 −2.722; 10.75 0.579; 11.25 −0.268; 11.75 −2.204; 12.25 0.741; 12.75 −0.559; 13.25 −3.358; 13.75 −3.009; 14.25 0.201; 14.75 −0.105; 15.25 −2.080; 15.75 0.364; 16.25 −0.305; 16.75 −3.237; 17.25 −3.121; 17.75 −0.033; 18.25 0.120; 18.75 −2.116; 19.25 0.149; 19.75 −0.062; 20.25 −3.133; 20.75 −3.238; 21.25 −0.287; 21.75 0.347; 22.25 −2.102; 22.75 −0.086; 23.25 0.183; 23.75 −2.986; 24.25 −3.276; 24.75 −0.467; 25.25 0.458; 25.75 −1.840; 26.25 −0.309; 26.75 0.308; 27.25 −3.108; 27.75 −3.803; 28.25 −1.102; 28.75 2.901; 29.25 2.268; 29.75 2.201; 30.25 6.260; 30.75 6.740; 31.25 6.797; 31.75 6.805; 32.25 6.806; 32.75 6.807; 33.25 6.808; 33.75 6.809; 34.25 6.809; 34.75 6.810; 35.25 6.810; 35.75 6.810
```

The vacuum level, read 1.5 Å from the cell's edge, is 6.810 eV. It changes by 0.001 eV over the next 0.7 Å inward.

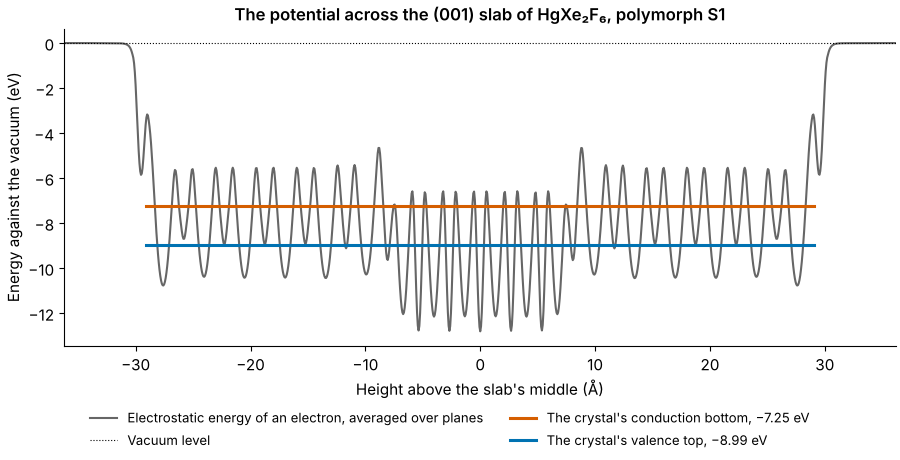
The potential across the (001) slab in r²SCAN+rVV10, with the crystal's band edges placed on it.

VASP printed the potential at each atom's core, and the levels at the k-points of the slab's highest filled one and its lowest empty one:

```
 average (electrostatic) potential at core
       1-122.5507       2-122.8773       3-122.6500       4-122.8565       5-122.8851
       6-122.8636       7-122.8593       8-122.8477       9-122.8624      10-122.9558
      11-122.8475      12-121.4785      13-123.0901      14-122.3724      15-122.1785
      16-122.2188      17-122.2166      18-122.2231      19-122.2231      20-122.2169
      21-122.2191      22-122.1809      23-122.3749      24-123.0955      25-121.4842
      26-122.8528      27-122.9608      28-122.8662      29-122.8515      30-122.8635
      31-122.8678      32-122.8882      33-122.8593      34-122.6506      35-122.8776
      36-122.5500      37 -63.9737      38 -63.8705      39 -63.8809      40 -63.8803
      41 -63.8844      42 -63.8679      43 -63.8740      44 -63.8886      45 -63.8843
      46 -63.8848      47 -63.8722      48 -63.9733      49 -99.9786      50 -99.9372
      51 -99.9283      52 -99.9284      53 -99.9383      54 -99.9827

 k-point     7 :       0.0000    0.5000    0.0000
  band No.  band energies     occupation 
    232      -2.2766      2.00000
    233      -2.1838      2.00000
    234      -2.1811      2.00000
    235       1.1113      0.00000
    236       1.1166      0.00000
    237       1.2340      0.00000

 k-point     1 :       0.0000    0.0000    0.0000
  band No.  band energies     occupation 
    232      -2.4614      2.00000
    233      -2.4442      2.00000
    234      -2.4164      2.00000
    235      -0.4378      0.00000
    236       0.0991      0.00000
    237       0.4210      0.00000
```

The potential at each atom's core, in eV, is compared with that at the same site of the crystal. The atoms marked as inner give the shift between the two zeros, and the others show how far the face's influence reaches.

| Atom | Height (Å) | In the slab | In the crystal | Shift | Inner |
| --- | --- | --- | --- | --- | --- |
| F 1 | −29.56 | −122.551 | −121.304 | −1.247 |  |
| Xe 37 | −27.58 | −63.974 | −62.328 | −1.646 |  |
| F 2 | −26.07 | −122.877 | −121.307 | −1.571 |  |
| F 3 | −25.55 | −122.650 | −121.306 | −1.344 |  |
| Xe 38 | −24.05 | −63.870 | −62.329 | −1.541 |  |
| F 4 | −22.54 | −122.856 | −121.308 | −1.548 | yes |
| F 5 | −22.03 | −122.885 | −121.308 | −1.577 | yes |
| Xe 39 | −20.52 | −63.881 | −62.332 | −1.549 | yes |
| F 6 | −19.01 | −122.864 | −121.312 | −1.551 | yes |
| F 7 | −18.50 | −122.859 | −121.310 | −1.550 | yes |
| Xe 40 | −16.99 | −63.880 | −62.332 | −1.548 | yes |
| F 8 | −15.47 | −122.848 | −121.298 | −1.549 | yes |
| F 9 | −14.97 | −122.862 | −121.312 | −1.550 | yes |
| Xe 41 | −13.45 | −63.884 | −62.338 | −1.547 | yes |
| F 10 | −11.92 | −122.956 | −121.407 | −1.549 | yes |
| F 11 | −11.44 | −122.847 | −121.299 | −1.548 | yes |
| Xe 42 | −9.91 | −63.868 | −62.324 | −1.544 | yes |
| F 12 | −8.31 | −121.478 | −119.928 | −1.550 | yes |
| F 13 | −7.87 | −123.090 | −121.541 | −1.549 | yes |
| Hg 49 | −6.71 | −99.979 | −98.427 | −1.551 | yes |
| F 14 | −5.40 | −122.372 | −120.819 | −1.554 | yes |
| F 15 | −5.34 | −122.178 | −120.622 | −1.556 | yes |
| Hg 50 | −4.03 | −99.937 | −98.381 | −1.556 | yes |
| F 16 | −2.70 | −122.219 | −120.662 | −1.557 | yes |
| F 17 | −2.67 | −122.217 | −120.657 | −1.559 | yes |
| Hg 51 | −1.34 | −99.928 | −98.371 | −1.557 | yes |
| F 18 | −0.01 | −122.223 | −120.665 | −1.558 | yes |
| F 19 | 0.01 | −122.223 | −120.662 | −1.561 | yes |
| Hg 52 | 1.34 | −99.928 | −98.369 | −1.559 | yes |
| F 20 | 2.66 | −122.217 | −120.657 | −1.560 | yes |
| F 21 | 2.70 | −122.219 | −120.656 | −1.563 | yes |
| Hg 53 | 4.02 | −99.938 | −98.376 | −1.562 | yes |
| F 22 | 5.34 | −122.181 | −120.618 | −1.563 | yes |
| F 23 | 5.39 | −122.375 | −120.809 | −1.566 | yes |
| Hg 54 | 6.71 | −99.983 | −98.416 | −1.566 | yes |
| F 24 | 7.87 | −123.096 | −121.527 | −1.569 | yes |
| F 25 | 8.30 | −121.484 | −119.915 | −1.569 | yes |
| Xe 43 | 9.91 | −63.874 | −62.306 | −1.568 | yes |
| F 26 | 11.43 | −122.853 | −121.283 | −1.569 | yes |
| F 27 | 11.92 | −122.961 | −121.391 | −1.570 | yes |
| Xe 44 | 13.45 | −63.889 | −62.323 | −1.566 | yes |
| F 28 | 14.96 | −122.866 | −121.298 | −1.568 | yes |
| F 29 | 15.47 | −122.852 | −121.283 | −1.569 | yes |
| Xe 45 | 16.98 | −63.884 | −62.320 | −1.564 | yes |
| F 30 | 18.50 | −122.864 | −121.299 | −1.565 | yes |
| F 31 | 19.00 | −122.868 | −121.300 | −1.568 | yes |
| Xe 46 | 20.52 | −63.885 | −62.323 | −1.562 | yes |
| F 32 | 22.03 | −122.888 | −121.301 | −1.587 | yes |
| F 33 | 22.53 | −122.859 | −121.300 | −1.559 | yes |
| Xe 47 | 24.05 | −63.872 | −62.324 | −1.548 |  |
| F 34 | 25.55 | −122.651 | −121.302 | −1.348 |  |
| F 35 | 26.07 | −122.878 | −121.302 | −1.576 |  |
| Xe 48 | 27.58 | −63.973 | −62.326 | −1.648 |  |
| F 36 | 29.56 | −122.550 | −121.305 | −1.245 |  |

The 44 inner atoms' mean shift is −1.559 eV, with a scatter of 0.009.

So the crystal's valence top lies at −0.619 + (−1.559) = −2.178 eV on the slab's zero. The ionisation energy is 6.810 − (−2.178) = 8.988 eV. The electron affinity is that less the gap, 8.988 − 1.740 = 7.248 eV.

To test the mesh, the slab's starting geometry is run on 5×4×1 and on 6×6×1. The cores' potentials and the planar averages, on each in turn:

```
 average (electrostatic) potential at core
       1-122.3153       2-122.8312       3-122.6576       4-122.9276       5-122.9440
       6-122.9344       7-122.9312       8-122.9184       9-122.9329      10-123.0278
      11-122.9192      12-121.5517      13-123.1629      14-122.4445      15-122.2506
      16-122.2899      17-122.2877      18-122.2939      19-122.2939      20-122.2877
      21-122.2899      22-122.2505      23-122.4445      24-123.1629      25-121.5517
      26-122.9192      27-123.0278      28-122.9329      29-122.9184      30-122.9312
      31-122.9344      32-122.9440      33-122.9275      34-122.6575      35-122.8312
      36-122.3153      37 -63.9181      38 -63.9433      39 -63.9520      40 -63.9514
      41 -63.9556      42 -63.9415      43 -63.9415      44 -63.9556      45 -63.9514
      46 -63.9520      47 -63.9433      48 -63.9181      49-100.0517      50-100.0090
      51 -99.9993      52 -99.9993      53-100.0090      54-100.0517

−34.75 7.050; −33.25 7.041; −31.75 7.023; −30.25 6.198; −28.75 2.575; −27.25 −2.654; −25.75 −2.224; −24.25 −3.386; −22.75 −0.187; −21.25 −0.404; −19.75 −0.074; −18.25 0.104; −16.75 −3.281; −15.25 −2.156; −13.75 −3.103; −12.25 0.628; −10.75 0.461; −9.25 −0.551; −7.75 −1.395; −6.25 −2.350; −4.75 −0.077; −3.25 0.116; −1.75 −2.992; −0.25 −3.579; 1.25 −5.255; 2.75 −5.804; 4.25 −4.553; 5.75 −1.211; 7.25 −1.535; 8.75 1.941; 10.25 −2.789; 11.75 −2.271; 13.25 −3.424; 14.75 −0.171; 16.25 −0.371; 17.75 −0.099; 19.25 0.082; 20.75 −3.302; 22.25 −2.162; 23.75 −3.057; 25.25 1.454; 26.75 0.997; 28.25 −1.595; 29.75 1.680; 31.25 7.007; 32.75 7.037; 34.25 7.048

 average (electrostatic) potential at core
       1-122.3074       2-122.8536       3-122.6647       4-122.9564       5-122.9714
       6-122.9603       7-122.9582       8-122.9427       9-122.9585      10-123.0433
      11-122.9412      12-121.5581      13-123.1727      14-122.4444      15-122.2495
      16-122.2862      17-122.2841      18-122.2902      19-122.2902      20-122.2841
      21-122.2861      22-122.2494      23-122.4444      24-123.1727      25-121.5581
      26-122.9412      27-123.0432      28-122.9585      29-122.9427      30-122.9582
      31-122.9603      32-122.9714      33-122.9564      34-122.6647      35-122.8536
      36-122.3074      37 -63.9211      38 -63.9712      39 -63.9806      40 -63.9776
      41 -63.9803      42 -63.9555      43 -63.9555      44 -63.9803      45 -63.9776
      46 -63.9806      47 -63.9712      48 -63.9210      49-100.0571      50-100.0088
      51 -99.9990      52 -99.9990      53-100.0087      54-100.0571

−34.75 7.116; −33.25 7.112; −31.75 7.090; −30.25 6.234; −28.75 2.582; −27.25 −2.661; −25.75 −2.243; −24.25 −3.412; −22.75 −0.215; −21.25 −0.430; −19.75 −0.099; −18.25 0.080; −16.75 −3.304; −15.25 −2.179; −13.75 −3.126; −12.25 0.608; −10.75 0.445; −9.25 −0.563; −7.75 −1.402; −6.25 −2.353; −4.75 −0.077; −3.25 0.117; −1.75 −2.991; −0.25 −3.578; 1.25 −5.254; 2.75 −5.802; 4.25 −4.553; 5.75 −1.212; 7.25 −1.541; 8.75 1.931; 10.25 −2.804; 11.75 −2.290; 13.25 −3.446; 14.75 −0.195; 16.25 −0.394; 17.75 −0.123; 19.25 0.058; 20.75 −3.328; 22.25 −2.189; 23.75 −3.084; 25.25 1.434; 26.75 0.985; 28.25 −1.596; 29.75 1.706; 31.25 7.066; 32.75 7.108; 34.25 7.116
```

The vacuum level less the inner cores' mean is 7.050 − (−108.894) = 115.944 eV on the first, and 7.116 − (−108.908) = 116.024 on the second.

At each point of the relaxation the driver returned the mean vacuum level and the held cores' mean potential, in eV.

| Point | Vacuum | Cores | Difference |
| --- | --- | --- | --- |
| 1 | 7.050 | −108.894 | 115.944 |
| 2 | 6.795 | −108.817 | 115.612 |
| 3 | 6.809 | −108.825 | 115.634 |

For both energies the error in eV is 0.009 for the inner cores' scatter, 0.022 for the last step of the relaxation and 0.080 for the mesh, which combine as √(0.009² + 0.022² + 0.080²) = 0.083. The slab's highest filled level lies 0.00 eV below the crystal's valence top. Within the atoms' spheres it is 56% F p, 37% Hg d and 4% Hg s, with none on the 7% of the atoms that lie within 2.5 Å of the outermost. The slab's lowest empty level lies 0.00 eV above the crystal's conduction bottom. Within the atoms' spheres it is 39% Hg s, 28% F p and 19% Hg d, with none on the 7% of the atoms that lie within 2.5 Å of the outermost.

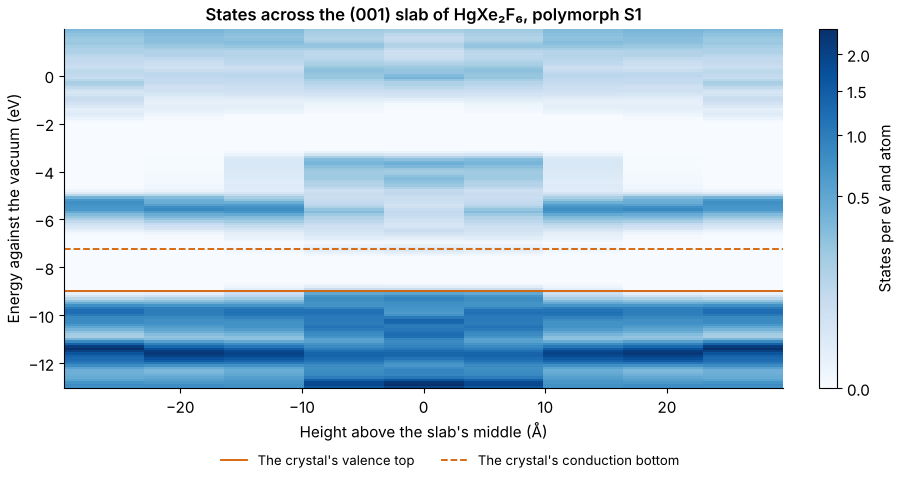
The density of states in slices across the (001) slab in r²SCAN+rVV10, counting only what lies within the atoms' spheres, with each atom shared between its two nearest slices. It comes from a 5×4×1 mesh with each level broadened by a Gaussian of 0.1 eV, so edges are blurred and a wide band can show false dips. The colour scale is stretched at its low end, so that faint states show.

These are the states per eV and atom near the edges, by slices of height in Å, for the upper half of the slab. Energies are in eV from the crystal's valence top.

| Energy | −3.3 to 3.3 | 3.3 to 9.9 | 9.9 to 16.4 | 16.4 to 23.0 | 23.0 to 29.6 |
| --- | --- | --- | --- | --- | --- |
| −2.40 | 1.065 | 0.988 | 1.461 | 1.743 | 2.405 |
| −2.20 | 0.877 | 0.704 | 0.782 | 0.936 | 1.400 |
| −2.00 | 0.913 | 0.546 | 0.259 | 0.287 | 0.358 |
| −1.80 | 1.242 | 0.814 | 0.370 | 0.308 | 0.184 |
| −1.60 | 1.090 | 1.045 | 0.627 | 0.519 | 0.372 |
| −1.40 | 1.049 | 1.042 | 0.727 | 0.704 | 0.662 |
| −1.20 | 1.356 | 1.052 | 0.806 | 0.753 | 0.838 |
| −1.00 | 0.728 | 1.090 | 1.125 | 0.978 | 1.044 |
| −0.80 | 0.681 | 1.141 | 1.142 | 1.000 | 1.214 |
| −0.60 | 0.748 | 0.723 | 0.694 | 0.687 | 0.758 |
| −0.40 | 0.852 | 0.775 | 0.321 | 0.271 | 0.258 |
| −0.20 | 0.782 | 0.690 | 0.100 | 0.044 | 0.030 |
| 0.00 | 0.235 | 0.226 | 0.024 | 0.000 | 0.000 |
| 0.20 | 0.008 | 0.008 | 0.001 | 0.000 | 0.000 |
| 0.40 | 0.000 | 0.000 | 0.000 | 0.000 | 0.000 |
| 0.60 | 0.000 | 0.000 | 0.000 | 0.000 | 0.000 |
| 0.80 | 0.000 | 0.000 | 0.000 | 0.000 | 0.000 |
| 1.00 | 0.000 | 0.000 | 0.000 | 0.000 | 0.000 |
| 1.20 | 0.000 | 0.000 | 0.000 | 0.000 | 0.000 |
| 1.40 | 0.000 | 0.000 | 0.000 | 0.000 | 0.000 |
| 1.60 | 0.006 | 0.003 | 0.000 | 0.000 | 0.000 |
| 1.80 | 0.015 | 0.007 | 0.001 | 0.000 | 0.000 |
| 2.00 | 0.001 | 0.000 | 0.000 | 0.000 | 0.000 |
| 2.20 | 0.006 | 0.009 | 0.003 | 0.000 | 0.000 |
| 2.40 | 0.039 | 0.025 | 0.008 | 0.001 | 0.000 |
| 2.60 | 0.050 | 0.042 | 0.041 | 0.028 | 0.012 |
| 2.80 | 0.027 | 0.071 | 0.115 | 0.080 | 0.044 |
| 3.00 | 0.049 | 0.127 | 0.270 | 0.259 | 0.158 |
| 3.20 | 0.078 | 0.215 | 0.481 | 0.445 | 0.323 |
| 3.40 | 0.064 | 0.241 | 0.777 | 0.851 | 0.666 |
| 3.60 | 0.038 | 0.098 | 0.604 | 0.558 | 0.723 |
| 3.80 | 0.059 | 0.071 | 0.252 | 0.415 | 0.672 |
| 4.00 | 0.082 | 0.062 | 0.077 | 0.108 | 0.104 |
| 4.20 | 0.082 | 0.050 | 0.012 | 0.003 | 0.001 |

## The hybrid's correction

A semilocal functional usually puts a crystal's filled levels too high and its gap too narrow. The effect of the hybrid HSE06 is found on a thin slab of 54 atoms cut on (001) and relaxed in PET-MAD, and on the crystal. Each is run in both functionals at one geometry, cutoff (500 eV) and mesh, so that those errors cancel. The slab gives the move of the valence top against the vacuum, and the crystal the change of the gap.

The thin slab in r²SCAN+rVV10, with its cycles, its levels at the two edges and its planar average:

```
       N       E                     dE             d eps       ncg     rms          rms(c)
DAV:   1    -0.724091708846E+03   -0.72409E+03   -0.94270E+00  2925   0.129E+01    0.371E+00
DAV:   2    -0.724034993301E+03    0.56716E-01   -0.93048E-01  3405   0.409E+00    0.334E+00
DAV:   3    -0.723970375218E+03    0.64618E-01   -0.14262E-01  3465   0.172E+00    0.226E+00
DAV:   4    -0.723955639499E+03    0.14736E-01   -0.59995E-02  3270   0.841E-01    0.122E+00
DAV:   5    -0.723951403258E+03    0.42362E-02   -0.16855E-02  3270   0.551E-01    0.208E-01
DAV:   6    -0.723950797713E+03    0.60554E-03   -0.20940E-03  3435   0.248E-01    0.115E-01
DAV:   7    -0.723950539063E+03    0.25865E-03   -0.51668E-04  3285   0.113E-01    0.767E-02
DAV:   8    -0.723950601062E+03   -0.61999E-04   -0.28105E-04  3285   0.100E-01    0.487E-02
DAV:   9    -0.723950811803E+03   -0.21074E-03   -0.13978E-04  2790   0.918E-02    0.341E-02
DAV:  10    -0.723951094864E+03   -0.28306E-03   -0.18690E-04  2775   0.863E-02    0.208E-02
DAV:  11    -0.723951404159E+03   -0.30929E-03   -0.17304E-04  2820   0.510E-02    0.163E-02
DAV:  12    -0.723951466991E+03   -0.62833E-04   -0.34812E-05  1965   0.263E-02    0.119E-02
DAV:  13    -0.723951727082E+03   -0.26009E-03   -0.38649E-05  2040   0.351E-02    0.783E-03
DAV:  14    -0.723951809142E+03   -0.82060E-04   -0.24857E-05  1995   0.163E-02    0.541E-03
DAV:  15    -0.723951823285E+03   -0.14143E-04   -0.56580E-06  1530   0.154E-02
   1 F= -.72395182E+03 E0= -.72395182E+03  d E =-.439904E-65

 k-point     3 :       0.0000    0.5000    0.0000
  band No.  band energies     occupation 
    232      -2.3393      2.00000
    233      -2.2487      2.00000
    234      -2.2487      2.00000
    235       1.0581      0.00000
    236       1.0581      0.00000
    237       1.1642      0.00000

 k-point     1 :       0.0000    0.0000    0.0000
  band No.  band energies     occupation 
    232      -2.5097      2.00000
    233      -2.5001      2.00000
    234      -2.4694      2.00000
    235      -0.4962      0.00000
    236       0.0343      0.00000
    237       0.3627      0.00000

−35.75 7.048; −35.25 7.047; −34.75 7.045; −34.25 7.043; −33.75 7.041; −33.25 7.037; −32.75 7.033; −32.25 7.028; −31.75 7.021; −31.25 7.005; −30.75 6.916; −30.25 6.196; −29.75 1.626; −29.25 3.166; −28.75 2.565; −28.25 −1.657; −27.75 −3.890; −27.25 −2.653; −26.75 1.048; −26.25 −0.299; −25.75 −2.226; −25.25 1.496; −24.75 −0.520; −24.25 −3.383; −23.75 −3.025; −23.25 0.189; −22.75 −0.191; −22.25 −2.158; −21.75 0.331; −21.25 −0.406; −20.75 −3.324; −20.25 −3.170; −19.75 −0.076; −19.25 0.029; −18.75 −2.187; −18.25 0.100; −17.75 −0.155; −17.25 −3.211; −16.75 −3.279; −16.25 −0.320; −15.75 0.243; −15.25 −2.160; −14.75 −0.128; −14.25 0.078; −13.75 −3.102; −13.25 −3.403; −12.75 −0.573; −12.25 0.624; −11.75 −2.297; −11.25 −0.293; −10.75 0.457; −10.25 −2.823; −9.75 −3.322; −9.25 −0.559; −8.75 1.903; −8.25 −2.202; −7.75 −1.402; −7.25 −1.609; −6.75 −5.265; −6.25 −2.355; −5.75 −1.318; −5.25 −5.352; −4.75 −0.070; −4.25 −4.594; −3.75 −4.163; −3.25 0.134; −2.75 −5.816; −2.25 −0.569; −1.75 −2.972; −1.25 −5.210; −0.75 −1.056; −0.25 −3.552; 0.25 −3.430; 0.75 −1.125; 1.25 −5.233; 1.75 −2.898; 2.25 −0.652; 2.75 −5.780; 3.25 0.125; 3.75 −4.223; 4.25 −4.543; 4.75 −0.031; 5.25 −5.420; 5.75 −1.210; 6.25 −2.428; 6.75 −5.255; 7.25 −1.541; 7.75 −1.444; 8.25 −2.151; 8.75 1.930; 9.25 −0.616; 9.75 −3.338; 10.25 −2.792; 10.75 0.508; 11.25 −0.340; 11.75 −2.275; 12.25 0.671; 12.75 −0.627; 13.25 −3.422; 13.75 −3.074; 14.25 0.132; 14.75 −0.176; 15.25 −2.151; 15.75 0.293; 16.25 −0.373; 16.75 −3.302; 17.25 −3.187; 17.75 −0.101; 18.25 0.050; 18.75 −2.187; 19.25 0.079; 19.75 −0.130; 20.25 −3.197; 20.75 −3.301; 21.25 −0.352; 21.75 0.280; 22.25 −2.166; 22.75 −0.145; 23.25 0.135; 23.75 −3.055; 24.25 −3.363; 24.75 −0.463; 25.25 1.452; 25.75 −2.262; 26.25 −0.244; 26.75 0.997; 27.25 −2.695; 27.75 −3.883; 28.25 −1.602; 28.75 2.612; 29.25 3.117; 29.75 1.676; 30.25 6.225; 30.75 6.919; 31.25 7.005; 31.75 7.021; 32.25 7.028; 32.75 7.033; 33.25 7.037; 33.75 7.041; 34.25 7.043; 34.75 7.045; 35.25 7.047; 35.75 7.048
```

The crystal in r²SCAN+rVV10:

```
       N       E                     dE             d eps       ncg     rms          rms(c)
DAV:   1    -0.724903149861E+03   -0.72490E+03   -0.92813E+00  2745   0.130E+01    0.335E+00
DAV:   2    -0.724792440101E+03    0.11071E+00   -0.87631E-01  3345   0.439E+00    0.213E+00
DAV:   3    -0.724777881634E+03    0.14558E-01   -0.14669E-01  3345   0.142E+00    0.113E+00
DAV:   4    -0.724777454806E+03    0.42683E-03   -0.39081E-02  3405   0.991E-01    0.470E-01
DAV:   5    -0.724775872035E+03    0.15828E-02   -0.28286E-03  3360   0.321E-01    0.145E-01
DAV:   6    -0.724775980029E+03   -0.10799E-03   -0.18151E-03  3225   0.182E-01    0.654E-02
DAV:   7    -0.724775991858E+03   -0.11830E-04   -0.81379E-05  2460   0.377E-02
   1 F= -.72477599E+03 E0= -.72477599E+03  d E =-.109106E-21

 k-point     3 :       0.0000    0.5000    0.0000
  band No.  band energies     occupation 
    232      -0.7090      2.00000
    233      -0.6228      2.00000
    234      -0.6162      2.00000
    235       2.6771      0.00000
    236       2.6943      0.00000
    237       2.7707      0.00000

 k-point     1 :       0.0000    0.0000    0.0000
  band No.  band energies     occupation 
    232      -0.8723      2.00000
    233      -0.8580      2.00000
    234      -0.8402      2.00000
    235       1.1328      0.00000
    236       1.6630      0.00000
    237       1.9888      0.00000
```

The thin slab in HSE06, with its cycles, its levels at the two edges and its planar average:

```
       N       E                     dE             d eps       ncg     rms          rms(c)
DAV:   1    -0.162760675916E+03   -0.16276E+03   -0.14096E+01  3010   0.157E+01    0.759E+00
DAV:   2    -0.163007214377E+03   -0.24654E+00   -0.20171E+00  3280   0.541E+00    0.743E+00
DAV:   3    -0.162856632261E+03    0.15058E+00   -0.17000E-01  3310   0.190E+00    0.600E+00
DAV:   4    -0.162777385689E+03    0.79247E-01   -0.57345E-01  3380   0.282E+00    0.157E+00
DAV:   5    -0.162769319368E+03    0.80663E-02   -0.84823E-02  3210   0.142E+00    0.871E-01
DAV:   6    -0.162760555561E+03    0.87638E-02   -0.55577E-02  3360   0.112E+00    0.267E-01
DAV:   7    -0.162762588955E+03   -0.20334E-02   -0.43808E-03  3210   0.306E-01    0.168E-01
DAV:   8    -0.162762268350E+03    0.32060E-03   -0.26078E-03  3270   0.238E-01    0.153E-01
DAV:   9    -0.162762366972E+03   -0.98622E-04   -0.27639E-04  3190   0.584E-02    0.785E-02
DAV:  10    -0.162762320665E+03    0.46307E-04   -0.11375E-04  3200   0.793E-02    0.618E-02
DAV:  11    -0.162762292426E+03    0.28239E-04   -0.14898E-04  3150   0.541E-02    0.185E-02
DAV:  12    -0.162762314741E+03   -0.22315E-04   -0.76422E-05  3040   0.463E-02    0.186E-02
DAV:  13    -0.162762328939E+03   -0.14198E-04   -0.17682E-05  2000   0.247E-02    0.221E-02
DAV:  14    -0.162762330958E+03   -0.20185E-05   -0.77044E-06  1730   0.188E-02
   1 F= -.16276233E+03 E0= -.16276233E+03  d E =-.124106E-52

 k-point     3 :       0.0000    0.5000    0.0000
  band No.  band energies     occupation 
    232      -3.1964      2.00000
    233      -3.0779      2.00000
    234      -3.0778      2.00000
    235       1.5394      0.00000
    236       1.5394      0.00000
    237       1.6436      0.00000

 k-point     1 :       0.0000    0.0000    0.0000
  band No.  band energies     occupation 
    232      -3.3052      2.00000
    233      -3.3048      2.00000
    234      -3.2739      2.00000
    235      -0.0420      0.00000
    236       0.4991      0.00000
    237       0.8198      0.00000

−35.75 7.128; −35.25 7.129; −34.75 7.129; −34.25 7.130; −33.75 7.130; −33.25 7.130; −32.75 7.130; −32.25 7.129; −31.75 7.127; −31.25 7.115; −30.75 7.026; −30.25 6.295; −29.75 1.692; −29.25 3.200; −28.75 2.559; −28.25 −1.699; −27.75 −3.934; −27.25 −2.687; −26.75 1.033; −26.25 −0.283; −25.75 −2.212; −25.25 1.496; −24.75 −0.562; −24.25 −3.437; −23.75 −3.078; −23.25 0.150; −22.75 −0.195; −22.25 −2.159; −21.75 0.323; −21.25 −0.450; −20.75 −3.380; −20.25 −3.226; −19.75 −0.119; −19.25 0.023; −18.75 −2.189; −18.25 0.093; −17.75 −0.198; −17.25 −3.266; −16.75 −3.334; −16.25 −0.363; −15.75 0.236; −15.25 −2.161; −14.75 −0.133; −14.25 0.037; −13.75 −3.158; −13.25 −3.461; −12.75 −0.621; −12.25 0.612; −11.75 −2.300; −11.25 −0.295; −10.75 0.423; −10.25 −2.869; −9.75 −3.365; −9.25 −0.586; −8.75 1.924; −8.25 −2.160; −7.75 −1.376; −7.25 −1.622; −6.75 −5.307; −6.25 −2.367; −5.75 −1.287; −5.25 −5.319; −4.75 −0.076; −4.25 −4.653; −3.75 −4.221; −3.25 0.126; −2.75 −5.798; −2.25 −0.569; −1.75 −3.025; −1.25 −5.285; −0.75 −1.090; −0.25 −3.542; 0.25 −3.420; 0.75 −1.160; 1.25 −5.308; 1.75 −2.951; 2.25 −0.651; 2.75 −5.763; 3.25 0.116; 3.75 −4.282; 4.25 −4.602; 4.75 −0.035; 5.25 −5.386; 5.75 −1.178; 6.25 −2.441; 6.75 −5.298; 7.25 −1.554; 7.75 −1.418; 8.25 −2.109; 8.75 1.951; 9.25 −0.643; 9.75 −3.381; 10.25 −2.837; 10.75 0.475; 11.25 −0.342; 11.75 −2.278; 12.25 0.659; 12.75 −0.676; 13.25 −3.481; 13.75 −3.130; 14.25 0.091; 14.75 −0.181; 15.25 −2.152; 15.75 0.286; 16.25 −0.417; 16.75 −3.358; 17.25 −3.242; 17.75 −0.144; 18.25 0.043; 18.75 −2.188; 19.25 0.072; 19.75 −0.173; 20.25 −3.253; 20.75 −3.357; 21.25 −0.396; 21.75 0.273; 22.25 −2.167; 22.75 −0.149; 23.25 0.096; 23.75 −3.108; 24.25 −3.417; 24.75 −0.505; 25.25 1.453; 25.75 −2.248; 26.25 −0.228; 26.75 0.982; 27.25 −2.729; 27.75 −3.926; 28.25 −1.644; 28.75 2.607; 29.25 3.152; 29.75 1.743; 30.25 6.324; 30.75 7.028; 31.25 7.115; 31.75 7.127; 32.25 7.129; 32.75 7.130; 33.25 7.130; 33.75 7.130; 34.25 7.130; 34.75 7.129; 35.25 7.129; 35.75 7.128
```

The crystal in HSE06:

```
       N       E                     dE             d eps       ncg     rms          rms(c)
DAV:   1    -0.163096957715E+03   -0.16310E+03   -0.13691E+01  3340   0.151E+01    0.762E+00
DAV:   2    -0.163317928812E+03   -0.22097E+00   -0.19307E+00  3380   0.501E+00    0.745E+00
DAV:   3    -0.163161364948E+03    0.15656E+00   -0.18198E-01  3500   0.190E+00    0.592E+00
DAV:   4    -0.163085531207E+03    0.75834E-01   -0.47622E-01  3520   0.246E+00    0.157E+00
DAV:   5    -0.163080368604E+03    0.51626E-02   -0.74175E-02  3460   0.128E+00    0.790E-01
DAV:   6    -0.163073480432E+03    0.68882E-02   -0.44377E-02  3480   0.995E-01    0.247E-01
DAV:   7    -0.163074983537E+03   -0.15031E-02   -0.35792E-03  3500   0.305E-01    0.170E-01
DAV:   8    -0.163074763346E+03    0.22019E-03   -0.25930E-03  3440   0.229E-01    0.133E-01
DAV:   9    -0.163074757654E+03    0.56925E-05   -0.21515E-04  3620   0.667E-02    0.679E-02
DAV:  10    -0.163074755028E+03    0.26254E-05   -0.35460E-05  3280   0.340E-02
   1 F= -.16307476E+03 E0= -.16307476E+03  d E =-.337177E-59

 k-point     3 :       0.0000    0.5000    0.0000
  band No.  band energies     occupation 
    232      -1.5427      2.00000
    233      -1.4305      2.00000
    234      -1.4198      2.00000
    235       3.1820      0.00000
    236       3.2007      0.00000
    237       3.2709      0.00000

 k-point     1 :       0.0000    0.0000    0.0000
  band No.  band energies     occupation 
    232      -1.6664      2.00000
    233      -1.6261      2.00000
    234      -1.6198      2.00000
    235       1.6103      0.00000
    236       2.1505      0.00000
    237       2.4697      0.00000
```

| eV | r²SCAN+rVV10 | HSE06 |
| --- | --- | --- |
| Slab (2×2×1): vacuum level | 7.045 | 7.129 |
| Slab: highest filled level | −2.249 | −3.078 |
| Slab: their difference | 9.294 | 10.207 |
| Crystal (2×2×1): highest filled level | −0.616 | −1.420 |
| Crystal: lowest empty level | 1.133 | 1.610 |
| Crystal: gap on that mesh | 1.749 | 3.030 |

HSE06 changes the ionisation energy by 10.207 − 9.294 = +0.913 eV, and the gap by +1.281 eV, to 3.02. The electron affinity therefore changes by −0.368 eV. These changes are applied to every face, which assumes that the thin slab's levels respond as the crystal's do. As a test, the thin slab's own gap goes from 1.753 to 3.036 eV, a change that differs from the crystal's by 0.002 eV. That is taken as the error of the shift, though it tests the gap and not the valence top alone.

## The alignment

| Face | Ionisation energy, r²SCAN+rVV10 (eV) | Electron affinity (eV) | Ionisation energy, shifted by HSE06 (eV) | Electron affinity (eV) |
| --- | --- | --- | --- | --- |
| (001) | 8.99 | 7.25 | 9.90 | 6.88 |

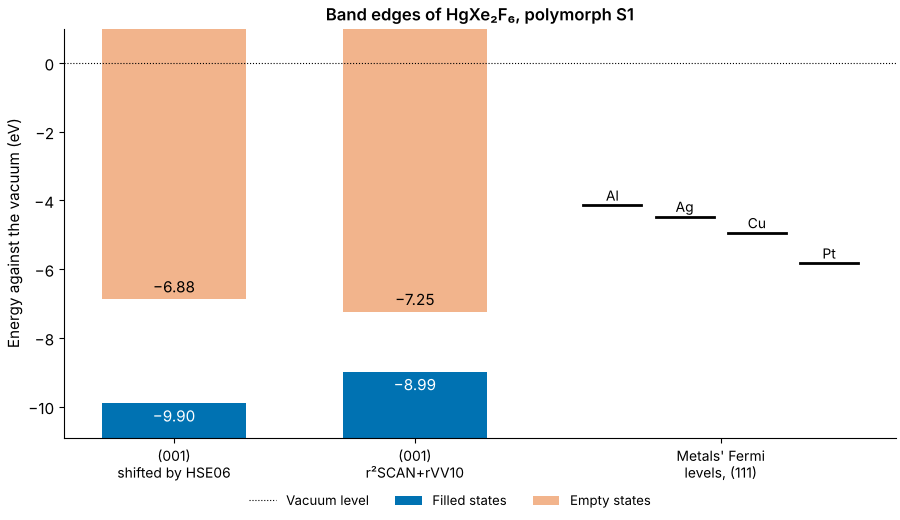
The band edges against the vacuum, face by face, beside the Fermi levels of metals as calculated in r²SCAN+rVV10.

In r²SCAN+rVV10 the (001) slab has no state as much as 0.15 eV inside the crystal's gap, on its k-mesh.

By the Schottky–Mott rule a metal of work function Φ has a barrier of Φ less the affinity for electrons, and of the ionisation energy less Φ for holes. A negative barrier means that carriers spill in. Real interfaces have states of their own, which draw the barriers toward a common value. The metals' work functions come from (111) slabs, calculated in r²SCAN+rVV10 by the same method. For each, the Fermi level and the planar average were:

```
Al, 9 layers, 20×20×1 mesh

 E-fermi :   4.0038     XC(G=0):  -7.6679     alpha+bet : -9.9940

−14.64 8.146; −13.14 8.146; −11.64 8.032; −10.14 3.371; −8.64 −3.695; −7.14 −11.490; −5.64 3.044; −4.14 −6.661; −2.64 −9.401; −1.14 3.188; 0.36 −9.142; 1.86 −6.858; 3.36 3.047; 4.86 −11.383; 6.36 −4.547; 7.86 2.814; 9.36 −13.411; 10.86 7.278; 12.36 8.130; 13.86 8.147; 15.36 8.145
```

So Al has 8.146 − (4.004) = 4.14 eV.

```
Ag, 9 layers, 20×20×1 mesh

 E-fermi :   3.0705     XC(G=0):  -8.9833     alpha+bet : -6.3007

−15.12 7.538; −13.62 7.537; −12.12 7.489; −10.62 5.384; −9.12 −10.134; −7.62 −4.396; −6.12 2.654; −4.62 −13.264; −3.12 0.235; −1.62 −0.237; −0.12 −13.071; 1.38 2.918; 2.88 −5.026; 4.38 −9.917; 5.88 3.656; 7.38 −9.875; 8.88 −4.741; 10.38 3.585; 11.88 7.450; 13.38 7.536; 14.88 7.538
```

So Ag has 7.538 − (3.070) = 4.47 eV.

```
Cu, 10 layers, 22×22×1 mesh

 E-fermi :   1.7365     XC(G=0):  -9.4817     alpha+bet : -7.3724

−14.81 6.679; −13.31 6.674; −11.81 6.627; −10.31 4.255; −8.81 −5.879; −7.31 −8.695; −5.81 −1.137; −4.31 0.255; −2.81 −7.567; −1.31 −7.301; 0.19 0.661; 1.69 −1.623; 3.19 −9.003; 4.69 −5.147; 6.19 1.355; 7.69 −3.765; 9.19 −9.046; 10.69 5.743; 12.19 6.656; 13.69 6.675; 15.19 6.680
```

So Cu has 6.679 − (1.736) = 4.94 eV.

```
Pt, 9 layers, 20×20×1 mesh

 E-fermi :   4.3449     XC(G=0): -10.1580     alpha+bet : -9.2344

−14.69 10.172; −13.19 10.170; −11.69 10.127; −10.19 6.765; −8.69 −10.223; −7.19 −10.721; −5.69 3.965; −4.19 −12.144; −2.69 −10.215; −1.19 3.995; 0.31 −12.902; 1.81 −9.117; 3.31 3.831; 4.81 −13.684; 6.31 −8.427; 7.81 4.113; 9.31 −14.334; 10.81 9.616; 12.31 10.164; 13.81 10.171; 15.31 10.172
```

So Pt has 10.172 − (4.345) = 5.83 eV.

The barriers are those on (001) in the HSE06-shifted levels, whose ionisation energy is 9.90 eV and affinity 6.88 eV.

| Metal | Φ on (111) (eV) | Barrier for electrons (eV) | Barrier for holes (eV) |
| --- | --- | --- | --- |
| Al | 4.14 | −2.74 | 5.76 |
| Ag | 4.47 | −2.41 | 5.43 |
| Cu | 4.94 | −1.94 | 4.96 |
| Pt | 5.83 | −1.05 | 4.07 |

## Wall times

VASP, r²SCAN+rVV10: the crystal of 54 atoms on a 6×6×1 mesh took 40 minutes on a machine with 16 CPU cores. VASP, HSE06 and r²SCAN+rVV10 together: the crystal of 54 atoms on a 2×2×1 mesh took 47 minutes on a machine with 60 CPU cores. VASP, HSE06 and r²SCAN+rVV10 together: the thin slab of 54 atoms on a 2×2×1 mesh took 117 minutes on half of a machine with 60 CPU cores.

## Result

On (001), the lowest of the faces that give band edges in DFT, the ionisation energy is 9.90 ± 0.08 eV and the electron affinity 6.88 ± 0.08 eV in the HSE06-shifted levels, with a gap of 3.02 eV. The error in eV is 0.009 for the inner cores' scatter, 0.022 for the last step of the relaxation, 0.080 for the mesh and 0.002 for the hybrid's shift, which combine as √(0.009² + 0.022² + 0.080² + 0.002²) = 0.083, and leaves out the functional's own. In r²SCAN+rVV10 they are 8.99 and 7.25 eV, which shows how much the functional matters.

By the Schottky–Mott rule, which ignores the interface's own states, the barrier for electrons from Al is none, and that for holes from Pt is 4.07 eV. Water's redox levels weren't simulated, so nothing is claimed about splitting it.

## Limits

The faces are clean and in vacuum. Water, adsorbates or another termination add dipoles, which would move these levels. Spin–orbit coupling is left out, and would move an edge that lies on a heavy element. The (001) slab's highest filled level is 37% Hg d, so spin–orbit coupling could move that edge, and the gap and barriers that rest on it.
